# Vibrations at the zone centre, in DFT: MnAsTe4F, polymorph S1

The nominal charges in MnAsTe4F are Mn +4, As +5, Te -2 and F -1.

## The relaxed cell

A calculation with spin can converge on a state that isn't the lowest. With a U, here 2.99 eV on Mn, several fillings of a partly filled shell can each be self-consistent too. So a single point in r²SCAN+rVV10+U came before the relaxation, on a coarse k-mesh and with scf.lower_state_search set to standard. At that setting our DFT code can try other magnetic orders of the same cell and keep a lower one. It doesn't always try any, and no setting proves that a state is the lowest.

That run ended at an energy of -75096.5284 eV, with a net moment of 0.00 μB in its cell. It left the order that it started from, going from parallel moments on 2 Mn to opposed moments (1 Mn up, 1 Mn down). The relaxed cell has a net moment of 0.00 μB, with opposed moments (1 Mn up, 1 Mn down). The table has each atom that was given a starting moment or ended either run with at least 0.3 μB. These moments needn't add up to the cell's.

| Atom | Start (μB) | After the single point (μB) | Relaxed (μB) |
|---|---:|---:|---:|
| Mn1 | 4.35 | -4.21 | -4.21 |
| Mn2 | 4.35 | 4.21 | 4.21 |

Frequencies are curvatures of the energy at its minimum, and a low one moves a lot with a small error in the structure. So the cell and the atoms were relaxed again with the settings that give the forces: r²SCAN+rVV10 with a Hubbard U of 2.99 eV on Mn in our DFT code, with projector-augmented waves up to 500 eV and a mesh of 9×4×4 k-points through Γ. All the runs here are without spin–orbit coupling. Our DFT code's steps follow, between which the energy can also shift slightly as the basis follows the cell. The aim was forces under 0.004 eV/Å and stresses under 0.01 GPa.

| Step | Energy above the lowest (meV/atom) | Largest force component (eV/Å) | Pressure (GPa) |
| --- | --- | --- | --- |
| 1 | 1.338 | 0.1574 | 0.387 |
| 2 | 1.265 | 0.1828 | -0.062 |
| 3 | 0.161 | 0.0633 | -0.020 |
| 4 | 0.107 | 0.0452 | 0.012 |
| 5 | 0.071 | 0.0207 | 0.011 |
| 6 | 0.056 | 0.0041 | -0.001 |
| 7 | 0.055 | 0.0017 | 0.001 |
| 8 | 0.000 | 0.0017 | 0.001 |

The volume went from 26.615 to 26.830 Å³ per atom. The total energy at rest is -5364.0397 eV per atom, which compares only with runs of the same build and settings and the same U. The space group is P2_1/m and the point group 2/m. The gap on this mesh is 0.13 eV. The primitive cell that it returned, averaged over that symmetry, has these vectors, as rows in Å. They fix the Cartesian axes x, y and z of every tensor below:

```
 0.0000  -4.0531   0.0000
-9.8476   0.0000  -0.0018
 4.3580   0.0000  -9.4101
```

The conventional cell, to whose axes a, b and c the modes' labels refer, is:

```
 9.8476   0.0000   0.0018
 0.0000   4.0531   0.0000
-4.3580   0.0000   9.4101
```

| Atom | Fractional coordinates in the primitive cell | Moment (μB) |
| --- | --- | --- |
| F1 | 0.75000 0.03090 0.58016 | -0.02 |
| F2 | 0.25000 0.96910 0.41984 | 0.02 |
| Mn1 | 0.25000 0.03852 0.64657 | -4.21 |
| Mn2 | 0.75000 0.96148 0.35343 | 4.21 |
| As1 | 0.75000 0.41898 0.88848 | -0.02 |
| As2 | 0.25000 0.58102 0.11152 | 0.02 |
| Te1 | 0.25000 0.83628 0.08185 | -0.03 |
| Te2 | 0.75000 0.26095 0.37787 | -0.04 |
| Te3 | 0.25000 0.35880 0.69875 | 0.02 |
| Te4 | 0.75000 0.77281 0.83690 | 0.01 |
| Te5 | 0.25000 0.73905 0.62213 | 0.04 |
| Te6 | 0.75000 0.16372 0.91815 | 0.03 |
| Te7 | 0.75000 0.64120 0.30125 | -0.02 |
| Te8 | 0.25000 0.22719 0.16310 | -0.01 |

The spins are collinear and not all parallel, with 0.0 μB in the cell: opposed moments (1 Mn up, 1 Mn down), reached from a parallel start; the lowest order of the magnetic calculations needs a larger cell.

The U is the same as in the magnetic calculations, where it is calculated by linear response. A U belongs to its program's projectors, so this one is our DFT code's alone.

The tensors are averaged over the crystal's symmetry without its spins, which this order may break slightly.

On the 9×4×4 k-mesh, r²SCAN+rVV10+U gives this structure a gap of only 0.13 eV, and the bands may come closer or overlap between the mesh's points. The levels are filled with a Gaussian smearing of 0.05 eV, which can leave those at the gap's edges partly filled, so the frequencies can depend on that width. The response to an electric field wasn't calculated, as that is done here only for gaps above 0.3 eV.

## Displaced cells and force constants

Each atom that symmetry doesn't relate to an earlier one was moved by 0.015 Å, in as many directions as its site's symmetry needs, and in both senses unless symmetry turns one into the other. That takes 28 cells, where there would be 84 without symmetry. Our DFT code returned these energies in eV (at zero smearing) and forces along x, y and z in eV/Å, with the shifts in Å:

```
at rest; energy -75096.556185
F1 0.00006 0.00000 0.00075
F2 -0.00006 0.00000 -0.00075
Mn1 0.00174 0.00000 0.00025
Mn2 -0.00174 0.00000 -0.00025
As1 -0.00055 0.00000 -0.00013
As2 0.00055 0.00000 0.00013
Te1 -0.00137 0.00000 0.00057
Te2 0.00103 0.00000 -0.00032
Te3 0.00030 0.00000 0.00007
Te4 -0.00048 0.00000 -0.00069
Te5 -0.00103 0.00000 0.00032
Te6 0.00137 0.00000 -0.00057
Te7 -0.00030 0.00000 -0.00007
Te8 0.00048 0.00000 0.00069

F1 moved by -0.01387 -0.00571 0.00000; energy -75096.555912
F1 0.01952 0.04813 -0.00854
F2 0.00551 -0.01782 0.00026
Mn1 -0.00439 -0.02654 0.00370
Mn2 -0.00637 -0.00078 0.00275
As1 -0.00128 -0.00019 0.00207
As2 0.00098 0.00011 0.00049
Te1 -0.00207 -0.00008 0.00239
Te2 -0.00116 0.00030 0.00342
Te3 -0.00309 -0.00229 -0.00444
Te4 -0.00036 0.00016 -0.00524
Te5 -0.00709 -0.00207 0.00357
Te6 0.00141 0.00156 0.00260
Te7 -0.00171 -0.00007 -0.00180
Te8 0.00008 -0.00041 -0.00122

F1 moved by 0.01387 0.00571 0.00000; energy -75096.555911
F1 -0.01939 -0.04878 0.01036
F2 -0.00562 0.01775 -0.00175
Mn1 0.00777 0.02725 -0.00350
Mn2 0.00297 0.00081 -0.00337
As1 0.00014 0.00019 -0.00233
As2 0.00012 -0.00011 -0.00022
Te1 -0.00068 0.00009 -0.00128
Te2 0.00319 -0.00029 -0.00400
Te3 0.00368 0.00220 0.00450
Te4 -0.00060 -0.00017 0.00394
Te5 0.00511 0.00217 -0.00299
Te6 0.00133 -0.00157 -0.00361
Te7 0.00110 0.00006 0.00167
Te8 0.00087 0.00041 0.00257

F1 moved by 0.00630 0.00000 -0.01361; energy -75096.555529
F1 -0.01780 0.00000 0.08669
F2 -0.00152 0.00000 -0.01537
Mn1 0.00896 0.00000 -0.01913
Mn2 0.00337 0.00000 -0.02946
As1 0.00073 0.00000 -0.00047
As2 -0.00005 0.00000 0.00108
Te1 -0.00127 0.00000 -0.00186
Te2 0.00686 0.00000 -0.00797
Te3 -0.00258 0.00000 0.00019
Te4 -0.00149 0.00000 0.00462
Te5 0.00576 0.00000 -0.00283
Te6 0.00194 0.00000 -0.01969
Te7 -0.00201 0.00000 -0.00318
Te8 -0.00089 0.00000 0.00739

F1 moved by -0.00630 0.00000 0.01361; energy -75096.555526
F1 0.01846 0.00000 -0.08976
F2 0.00157 0.00000 0.01393
Mn1 -0.00566 0.00000 0.01999
Mn2 -0.00736 0.00000 0.03340
As1 -0.00181 0.00000 0.00017
As2 0.00115 0.00000 -0.00083
Te1 -0.00150 0.00000 0.00301
Te2 -0.00485 0.00000 0.00735
Te3 0.00323 0.00000 0.00005
Te4 0.00054 0.00000 -0.00606
Te5 -0.00781 0.00000 0.00357
Te6 0.00082 0.00000 0.01816
Te7 0.00142 0.00000 0.00304
Te8 0.00180 0.00000 -0.00603

Mn1 moved by -0.01387 -0.00571 0.00000; energy -75096.555595
F1 -0.00594 -0.02728 0.00545
F2 -0.00468 -0.00078 0.00246
Mn1 0.06994 0.03134 -0.00499
Mn2 0.00091 -0.00229 0.00734
As1 -0.00112 -0.00016 -0.00693
As2 -0.00213 0.00009 -0.00022
Te1 0.00027 -0.00009 -0.00364
Te2 0.00068 0.00113 -0.00077
Te3 -0.02348 0.00004 0.00062
Te4 -0.00279 0.00006 0.00989
Te5 -0.03646 -0.00011 -0.00708
Te6 0.00357 0.00001 -0.00193
Te7 0.00132 -0.00002 -0.00182
Te8 -0.00009 -0.00195 0.00163

Mn1 moved by 0.01387 0.00571 0.00000; energy -75096.555644
F1 0.00622 0.02651 -0.00382
F2 0.00465 0.00081 -0.00413
Mn1 -0.06759 -0.03050 0.00569
Mn2 -0.00434 0.00226 -0.00799
As1 0.00004 0.00015 0.00665
As2 0.00325 -0.00009 0.00048
Te1 -0.00304 0.00010 0.00482
Te2 0.00139 -0.00113 0.00012
Te3 0.02258 0.00004 -0.00072
Te4 0.00190 -0.00006 -0.01136
Te5 0.03665 -0.00003 0.00800
Te6 -0.00082 -0.00001 0.00080
Te7 -0.00193 0.00002 0.00170
Te8 0.00104 0.00196 -0.00023

Mn1 moved by 0.00630 0.00000 -0.01361; energy -75096.555536
F1 0.00648 0.00000 -0.01947
F2 0.00482 0.00000 -0.02993
Mn1 -0.03470 0.00000 0.07929
Mn2 0.00460 0.00000 -0.02997
As1 -0.00724 0.00000 0.00299
As2 0.00104 0.00000 -0.00140
Te1 -0.00101 0.00000 0.00267
Te2 -0.00341 0.00000 0.00752
Te3 0.00993 0.00000 -0.00191
Te4 0.00407 0.00000 -0.00564
Te5 0.00968 0.00000 0.00265
Te6 0.00228 0.00000 0.00455
Te7 -0.00087 0.00000 0.00198
Te8 0.00433 0.00000 -0.01333

Mn1 moved by -0.00630 0.00000 0.01361; energy -75096.555498
F1 -0.00612 0.00000 0.02059
F2 -0.00546 0.00000 0.03315
Mn1 0.03829 0.00000 -0.08315
Mn2 -0.00807 0.00000 0.02970
As1 0.00609 0.00000 -0.00316
As2 0.00004 0.00000 0.00166
Te1 -0.00172 0.00000 -0.00157
Te2 0.00550 0.00000 -0.00818
Te3 -0.00932 0.00000 0.00197
Te4 -0.00499 0.00000 0.00433
Te5 -0.01162 0.00000 -0.00188
Te6 0.00048 0.00000 -0.00596
Te7 0.00025 0.00000 -0.00217
Te8 -0.00335 0.00000 0.01465

As1 moved by -0.01387 -0.00571 0.00000; energy -75096.555483
F1 -0.00062 -0.00018 0.00170
F2 0.00036 0.00011 -0.00116
Mn1 0.00112 -0.00015 -0.00677
Mn2 -0.00439 0.00009 -0.00099
As1 0.09232 0.02043 0.00052
As2 -0.00091 0.00697 -0.00264
Te1 -0.00476 -0.00037 -0.00234
Te2 0.00340 -0.00176 -0.00510
Te3 -0.01209 -0.01565 0.00767
Te4 -0.00760 -0.00036 -0.00247
Te5 0.00069 0.00066 0.00307
Te6 -0.06744 -0.00392 -0.00685
Te7 -0.00032 -0.00699 0.00077
Te8 0.00024 0.00111 0.01458

As1 moved by 0.01387 0.00571 0.00000; energy -75096.555451
F1 0.00080 0.00020 -0.00022
F2 -0.00050 -0.00011 -0.00034
Mn1 0.00227 0.00017 0.00735
Mn2 0.00098 -0.00009 0.00048
As1 -0.09796 -0.02015 -0.00034
As2 0.00220 -0.00686 0.00288
Te1 0.00191 0.00031 0.00343
Te2 -0.00137 0.00173 0.00449
Te3 0.01283 0.01550 -0.00741
Te4 0.00688 0.00034 0.00111
Te5 -0.00267 -0.00065 -0.00246
Te6 0.07426 0.00383 0.00531
Te7 -0.00036 0.00687 -0.00088
Te8 0.00074 -0.00110 -0.01340

As1 moved by 0.00630 0.00000 -0.01361; energy -75096.555352
F1 0.00257 0.00000 0.00100
F2 0.00009 0.00000 0.00057
Mn1 -0.00473 0.00000 0.00343
Mn2 -0.00086 0.00000 -0.00163
As1 -0.04399 0.00000 0.10277
As2 -0.00138 0.00000 -0.00232
Te1 -0.00285 0.00000 0.00317
Te2 0.00040 0.00000 -0.00444
Te3 0.00970 0.00000 -0.07624
Te4 0.00013 0.00000 0.00037
Te5 -0.00302 0.00000 -0.00059
Te6 0.03526 0.00000 -0.01053
Te7 0.00232 0.00000 -0.01227
Te8 0.00636 0.00000 -0.00328

As1 moved by -0.00630 0.00000 0.01361; energy -75096.555329
F1 -0.00238 0.00000 0.00052
F2 -0.00021 0.00000 -0.00204
Mn1 0.00807 0.00000 -0.00295
Mn2 -0.00261 0.00000 0.00108
As1 0.04164 0.00000 -0.10543
As2 0.00262 0.00000 0.00253
Te1 -0.00003 0.00000 -0.00196
Te2 0.00165 0.00000 0.00377
Te3 -0.00900 0.00000 0.07896
Te4 -0.00111 0.00000 -0.00170
Te5 0.00100 0.00000 0.00121
Te6 -0.03143 0.00000 0.00944
Te7 -0.00291 0.00000 0.01193
Te8 -0.00529 0.00000 0.00463

Te1 moved by -0.01387 -0.00571 0.00000; energy -75096.555554
F1 -0.00062 -0.00008 0.00053
F2 -0.00005 0.00156 -0.00012
Mn1 0.00336 -0.00009 0.00137
Mn2 0.00050 0.00001 0.00168
As1 -0.00387 -0.00031 -0.00316
As2 -0.06821 -0.00395 0.00111
Te1 0.08565 0.01413 -0.01171
Te2 -0.00224 -0.00092 -0.00168
Te3 0.00157 -0.00012 -0.00058
Te4 -0.01275 -0.00089 -0.00489
Te5 -0.00032 -0.00757 0.00680
Te6 0.00437 -0.00040 0.00198
Te7 -0.00528 -0.00087 0.00730
Te8 -0.00212 -0.00050 0.00137

Te1 moved by 0.01387 0.00571 0.00000; energy -75096.555497
F1 0.00077 0.00008 0.00095
F2 -0.00012 -0.00157 -0.00129
Mn1 0.00005 0.00009 -0.00088
Mn2 -0.00388 -0.00001 -0.00220
As1 0.00281 0.00036 0.00281
As2 0.07350 0.00379 -0.00125
Te1 -0.09300 -0.01387 0.01323
Te2 0.00431 0.00089 0.00099
Te3 -0.00089 0.00011 0.00071
Te4 0.01169 0.00101 0.00374
Te5 -0.00163 0.00741 -0.00618
Te6 -0.00159 0.00039 -0.00306
Te7 0.00490 0.00085 -0.00761
Te8 0.00309 0.00045 0.00005

Te1 moved by 0.00630 0.00000 -0.01361; energy -75096.555477
F1 0.00217 0.00000 -0.00076
F2 0.00296 0.00000 -0.01876
Mn1 -0.00314 0.00000 -0.00007
Mn2 -0.00405 0.00000 0.00337
As1 -0.00187 0.00000 0.00247
As2 0.02731 0.00000 -0.01317
Te1 -0.05470 0.00000 0.07732
Te2 -0.00096 0.00000 -0.00226
Te3 0.00012 0.00000 0.00001
Te4 0.00316 0.00000 -0.02544
Te5 0.00685 0.00000 -0.01579
Te6 0.00248 0.00000 -0.00111
Te7 0.01468 0.00000 -0.00378
Te8 0.00499 0.00000 -0.00200

Te1 moved by -0.00630 0.00000 0.01361; energy -75096.555509
F1 -0.00206 0.00000 0.00226
F2 -0.00310 0.00000 0.01680
Mn1 0.00667 0.00000 0.00056
Mn2 0.00062 0.00000 -0.00414
As1 0.00077 0.00000 -0.00275
As2 -0.02513 0.00000 0.01340
Te1 0.05095 0.00000 -0.07699
Te2 0.00306 0.00000 0.00164
Te3 0.00048 0.00000 0.00018
Te4 -0.00435 0.00000 0.02553
Te5 -0.00897 0.00000 0.01680
Te6 0.00024 0.00000 -0.00003
Te7 -0.01494 0.00000 0.00338
Te8 -0.00422 0.00000 0.00335

Te2 moved by -0.01387 -0.00571 0.00000; energy -75096.555687
F1 -0.00210 0.00029 0.00570
F2 -0.00612 -0.00207 0.00331
Mn1 0.00139 0.00114 -0.00446
Mn2 -0.03713 -0.00012 -0.00619
As1 0.00181 -0.00173 0.00031
As2 0.00225 0.00065 -0.00115
Te1 -0.00464 -0.00089 -0.00297
Te2 0.06084 0.02305 -0.01591
Te3 0.00060 -0.00100 -0.00095
Te4 -0.00205 0.00033 0.00211
Te5 -0.00009 -0.00058 -0.00080
Te6 0.00202 -0.00754 0.00779
Te7 -0.00283 -0.00063 0.00136
Te8 -0.01395 -0.01090 0.01184

Te2 moved by 0.01387 0.00571 0.00000; energy -75096.555706
F1 0.00225 -0.00029 -0.00421
F2 0.00608 0.00217 -0.00487
Mn1 0.00210 -0.00112 0.00494
Mn2 0.03598 -0.00004 0.00594
As1 -0.00296 0.00177 -0.00063
As2 -0.00110 -0.00065 0.00140
Te1 0.00190 0.00092 0.00415
Te2 -0.06129 -0.02254 0.01478
Te3 0.00012 0.00097 0.00124
Te4 0.00109 -0.00034 -0.00352
Te5 -0.00202 0.00058 0.00144
Te6 0.00071 0.00744 -0.00894
Te7 0.00206 0.00064 -0.00147
Te8 0.01509 0.01051 -0.01026

Te2 moved by 0.00630 0.00000 -0.01361; energy -75096.555493
F1 0.00475 0.00000 -0.00752
F2 0.00594 0.00000 -0.00431
Mn1 0.00146 0.00000 0.01002
Mn2 0.00755 0.00000 0.00141
As1 -0.00631 0.00000 -0.00674
As2 0.00253 0.00000 0.00109
Te1 -0.00121 0.00000 -0.00038
Te2 -0.04152 0.00000 0.08321
Te3 0.00290 0.00000 0.00423
Te4 -0.00010 0.00000 -0.00237
Te5 -0.00257 0.00000 -0.00038
Te6 0.00741 0.00000 -0.01768
Te7 0.00015 0.00000 -0.00009
Te8 0.01901 0.00000 -0.06047

Te2 moved by -0.00630 0.00000 0.01361; energy -75096.555449
F1 -0.00451 0.00000 0.00894
F2 -0.00604 0.00000 0.00283
Mn1 0.00201 0.00000 -0.00954
Mn2 -0.01086 0.00000 -0.00178
As1 0.00527 0.00000 0.00626
As2 -0.00138 0.00000 -0.00079
Te1 -0.00157 0.00000 0.00150
Te2 0.04411 0.00000 -0.08683
Te3 -0.00232 0.00000 -0.00378
Te4 -0.00086 0.00000 0.00100
Te5 0.00050 0.00000 0.00101
Te6 -0.00473 0.00000 0.01662
Te7 -0.00080 0.00000 -0.00010
Te8 -0.01884 0.00000 0.06467

Te3 moved by -0.01387 -0.00571 0.00000; energy -75096.555753
F1 -0.00331 -0.00219 -0.00375
F2 -0.00148 -0.00007 -0.00317
Mn1 -0.02052 -0.00004 -0.00052
Mn2 -0.00011 -0.00001 -0.00004
As1 -0.01302 -0.01549 0.00368
As2 0.00058 -0.00689 0.00285
Te1 -0.00016 -0.00012 0.00096
Te2 0.00127 -0.00096 0.00242
Te3 0.05192 0.02367 -0.00643
Te4 -0.00426 0.00023 -0.00237
Te5 -0.00354 -0.00063 -0.00031
Te6 -0.00369 -0.00081 0.01215
Te7 -0.00128 0.00287 -0.00154
Te8 -0.00241 0.00044 -0.00393

Te3 moved by 0.01387 0.00571 0.00000; energy -75096.555755
F1 0.00346 0.00230 0.00531
F2 0.00134 0.00007 0.00162
Mn1 0.02555 -0.00005 0.00119
Mn2 -0.00335 0.00002 -0.00040
As1 0.01191 0.01565 -0.00381
As2 0.00055 0.00697 -0.00250
Te1 -0.00262 0.00011 0.00018
Te2 0.00079 0.00101 -0.00313
Te3 -0.05268 -0.02393 0.00631
Te4 0.00317 -0.00028 0.00091
Te5 0.00135 0.00063 0.00099
Te6 0.00649 0.00092 -0.01333
Te7 0.00067 -0.00293 0.00138
Te8 0.00339 -0.00050 0.00527

Te3 moved by 0.00630 0.00000 -0.01361; energy -75096.555430
F1 -0.00279 0.00000 0.00082
F2 -0.00111 0.00000 -0.00356
Mn1 0.01282 0.00000 -0.00093
Mn2 -0.00418 0.00000 0.00093
As1 0.01256 0.00000 -0.07709
As2 0.00138 0.00000 -0.01279
Te1 -0.00260 0.00000 0.00000
Te2 -0.00012 0.00000 0.00181
Te3 -0.02977 0.00000 0.09629
Te4 -0.00113 0.00000 -0.00007
Te5 0.00144 0.00000 0.00125
Te6 0.01102 0.00000 -0.00664
Te7 -0.00130 0.00000 0.00259
Te8 0.00377 0.00000 -0.00262

Te3 moved by -0.00630 0.00000 0.01361; energy -75096.555456
F1 0.00291 0.00000 0.00063
F2 0.00101 0.00000 0.00206
Mn1 -0.00942 0.00000 0.00156
Mn2 0.00075 0.00000 -0.00145
As1 -0.01359 0.00000 0.07466
As2 -0.00022 0.00000 0.01309
Te1 -0.00021 0.00000 0.00112
Te2 0.00226 0.00000 -0.00268
Te3 0.03028 0.00000 -0.09383
Te4 0.00025 0.00000 -0.00130
Te5 -0.00357 0.00000 -0.00064
Te6 -0.00823 0.00000 0.00533
Te7 0.00068 0.00000 -0.00277
Te8 -0.00290 0.00000 0.00422

Te4 moved by -0.01387 -0.00571 0.00000; energy -75096.555819
F1 0.00020 0.00015 -0.00023
F2 -0.00046 -0.00041 -0.00228
Mn1 -0.00068 0.00005 0.00378
Mn2 -0.00229 -0.00195 0.00340
As1 -0.00791 -0.00033 -0.00287
As2 0.00031 0.00111 0.00597
Te1 -0.01358 -0.00095 -0.00132
Te2 -0.00055 0.00033 -0.00065
Te3 -0.00332 0.00028 -0.00237
Te4 0.04812 0.01261 -0.01988
Te5 -0.01546 -0.01090 0.01301
Te6 -0.00130 -0.00050 0.00295
Te7 -0.00323 0.00049 0.00192
Te8 0.00017 0.00002 -0.00143

Te4 moved by 0.01387 0.00571 0.00000; energy -75096.555805
F1 -0.00004 -0.00017 0.00173
F2 0.00033 0.00041 0.00082
Mn1 0.00401 -0.00007 -0.00328
Mn2 -0.00117 0.00196 -0.00390
As1 0.00658 0.00037 0.00257
As2 0.00080 -0.00110 -0.00568
Te1 0.01086 0.00095 0.00236
Te2 0.00259 -0.00034 0.00003
Te3 0.00411 -0.00023 0.00247
Te4 -0.04898 -0.01228 0.01838
Te5 0.01358 0.01051 -0.01207
Te6 0.00391 0.00045 -0.00403
Te7 0.00258 -0.00044 -0.00218
Te8 0.00084 -0.00001 0.00278

Te4 moved by 0.00630 0.00000 -0.01361; energy -75096.555372
F1 -0.00450 0.00000 0.00445
F2 -0.00176 0.00000 0.00580
Mn1 0.01324 0.00000 -0.00148
Mn2 -0.00055 0.00000 -0.01550
As1 0.00101 0.00000 0.00128
As2 0.01438 0.00000 -0.00012
Te1 0.00012 0.00000 -0.02682
Te2 0.00451 0.00000 -0.00056
Te3 0.00036 0.00000 0.00106
Te4 -0.04107 0.00000 0.10037
Te5 0.01601 0.00000 -0.06149
Te6 0.00315 0.00000 -0.00452
Te7 -0.00348 0.00000 -0.00664
Te8 -0.00143 0.00000 0.00417

Te4 moved by -0.00630 0.00000 0.01361; energy -75096.555357
F1 0.00461 0.00000 -0.00296
F2 0.00160 0.00000 -0.00731
Mn1 -0.00974 0.00000 0.00204
Mn2 -0.00289 0.00000 0.01496
As1 -0.00205 0.00000 -0.00163
As2 -0.01330 0.00000 0.00038
Te1 -0.00253 0.00000 0.02640
Te2 -0.00244 0.00000 -0.00006
Te3 0.00019 0.00000 -0.00087
Te4 0.04065 0.00000 -0.10281
Te5 -0.01890 0.00000 0.06502
Te6 -0.00051 0.00000 0.00340
Te7 0.00291 0.00000 0.00624
Te8 0.00240 0.00000 -0.00281
```

The force constants are Φ(iα, jβ) = −ΔF(jβ)/Δu(iα), with the forces at rest taken off. In the first cell the force on F1 changes by -0.03631 eV/Å along its shift, so its spring that way is 0.03631/0.015 = 2.421 eV/Å² from this one sense. The two senses are averaged, and symmetry supplies the other atoms.

An exact Φ is symmetric, and each row sums to zero over the atoms, since moving the whole crystal costs nothing. The raw one is asymmetric by 0.00016 eV/Å² in root mean square and 0.0015 at most, and its sums miss zero by up to 0.0016. Both faults were taken out. That repair, weighted by the masses and applied to a mode's eigenvector, measures the mode's noise, which is taken as no less than the root-mean-square asymmetry divided by the mode's mean mass, weighted by the squared displacements. For the lowest mode its size is 4.77e-06 eV/Å²/amu, which is worth 521.47 × √4.77e-06 = 1.1 cm⁻¹. A mode whose frequency is under its own noise can't be told from zero.

Each site's own block of Φ gives the springs that hold it when all other atoms stand still, and the frequencies at which it would rattle alone:

| Site | Atoms | Principal springs (eV/Å²) | Lone frequencies (cm⁻¹) |
| --- | --- | --- | --- |
| F1 | 2 | 1.31 6.26 8.49 | 137 299 349 |
| Mn1 | 2 | 4.81 5.42 5.94 | 154 164 171 |
| As1 | 2 | 3.55 6.86 7.66 | 114 158 167 |
| Te1 | 2 | 2.45 4.77 6.92 | 72 101 121 |
| Te2 | 2 | 3.78 3.99 6.36 | 90 92 116 |
| Te3 | 2 | 3.70 4.17 6.84 | 89 94 121 |
| Te4 | 2 | 2.18 3.00 7.32 | 68 80 125 |

## The modes

Dividing Φ by the square roots of the two masses gives the dynamical matrix, whose eigenvalues are the squared frequencies. Three are the crystal's rigid translations, which leaves 39 optical modes. The matrix was first split by the point group's representations, so that each mode has a label however close two frequencies lie. By symmetry the optical modes are 14Ag + 7Bg, allowed in Raman spectra alone; 6Au + 12Bu, allowed in infrared spectra alone.

For the highest mode the eigenvalue is 0.6478 eV/Å²/amu, and 521.47 × √0.6478 = 419.7 cm⁻¹. These are transverse frequencies, without the field of a long polar wave. The number of atoms that take part is the inverse of the sum of the squares of their shares of the kinetic energy.

| Mode | cm⁻¹ | THz | Symmetry | Allowed in | Atoms taking part | Kinetic energy and motion |
| --- | --- | --- | --- | --- | --- | --- |
| 1 | 32.8 | 0.98 | Ag | Raman | 9.0 | Te 81% |
| 2 | 35.4 | 1.06 | Bg | Raman | 6.7 | Te 94% |
| 3 | 35.7 | 1.07 | Bu | infrared | 10.4 | Te 70%, As 18% |
| 4 | 45.5 | 1.36 | Ag | Raman | 7.3 | Te 93% |
| 5 | 46.1 | 1.38 | Au | infrared | 6.9 | Te 81%, As 18% |
| 6 | 46.8 | 1.40 | Au | infrared | 4.9 | Mn 58%, Te 22%, F 18% |
| 7 | 52.5 | 1.57 | Ag | Raman | 9.0 | Te 77%, As 18% |
| 8 | 55.5 | 1.66 | Bg | Raman | 7.4 | Te 68%, As 32% |
| 9 | 61.1 | 1.83 | Bu | infrared | 9.3 | Te 75%, As 15% |
| 10 | 74.4 | 2.23 | Bu | infrared | 6.7 | Mn 49%, Te 38% |
| 11 | 77.4 | 2.32 | Bg | Raman | 5.3 | Te 92% |
| 12 | 80.1 | 2.40 | Au | infrared | 6.1 | Te 85% |
| 13 | 81.1 | 2.43 | Ag | Raman | 4.9 | Te 85% |
| 14 | 85.6 | 2.57 | Ag | Raman | 4.7 | Te 96% |
| 15 | 89.3 | 2.68 | Ag | Raman | 8.2 | Te 88% |
| 16 | 90.2 | 2.70 | Bu | infrared | 7.6 | Te 94% |
| 17 | 92.2 | 2.76 | Bu | infrared | 6.9 | Te 78%, Mn 17% |
| 18 | 106.8 | 3.20 | Bg | Raman | 5.9 | Te 90% |
| 19 | 107.8 | 3.23 | Au | infrared | 3.8 | Te 100% |
| 20 | 113.3 | 3.40 | Bg | Raman | 5.5 | Te 51%, As 48% |
| 21 | 113.6 | 3.41 | Ag | Raman | 2.4 | F 91% |
| 22 | 119.1 | 3.57 | Bu | infrared | 3.8 | Te 93% |
| 23 | 121.6 | 3.65 | Ag | Raman | 5.0 | Te 95% |
| 24 | 138.4 | 4.15 | Bg | Raman | 2.5 | Mn 89% |
| 25 | 143.9 | 4.31 | Bu | infrared | 6.4 | Te 59%, F 39% |
| 26 | 148.5 | 4.45 | Ag | Raman | 5.5 | Te 87% |
| 27 | 159.0 | 4.77 | Au | infrared | 3.7 | As 66%, Te 34% |
| 28 | 159.7 | 4.79 | Bu | infrared | 8.3 | Te 49%, F 32%, Mn 16% |
| 29 | 167.2 | 5.01 | Ag | Raman | 4.1 | Mn 68%, Te 27% |
| 30 | 179.9 | 5.39 | Bu | infrared | 6.6 | Mn 50%, Te 23%, F 19% |
| 31 | 184.0 | 5.52 | Ag | Raman | 5.1 | As 56%, Te 27%, Mn 17% |
| 32 | 190.0 | 5.70 | Bu | infrared | 4.5 | As 60%, Te 32% |
| 33 | 192.9 | 5.78 | Ag | Raman | 3.9 | As 68%, Te 28% |
| 34 | 201.8 | 6.05 | Bu | infrared | 4.5 | As 59%, Te 31% |
| 35 | 202.7 | 6.08 | Ag | Raman | 3.2 | Mn 78% |
| 36 | 300.5 | 9.01 | Bu | infrared | 2.9 | F 81%, Mn 16%; stretches Mn–F |
| 37 | 315.2 | 9.45 | Au | infrared | 3.1 | F 77%, Mn 23%; stretches Mn–F |
| 38 | 325.2 | 9.75 | Ag | Raman | 2.1 | F 98%; stretches Mn–F |
| 39 | 419.7 | 12.58 | Bg | Raman | 2.3 | F 94%; stretches Mn–F |

The eigenvectors of the lowest and highest modes follow, weighted by mass and of unit length, with one partner of any degenerate set:

| Atom | 33 cm⁻¹ (Ag) | 35 cm⁻¹ (Bg) | 36 cm⁻¹ (Bu) | 325 cm⁻¹ (Ag) | 420 cm⁻¹ (Bg) |
| --- | --- | --- | --- | --- | --- |
| F1 | 0.090 0.000 -0.002 | 0.000 0.004 0.000 | 0.114 0.000 -0.054 | 0.082 0.000 -0.696 | 0.000 -0.684 0.000 |
| F2 | -0.090 0.000 0.002 | 0.000 -0.004 0.000 | 0.114 0.000 -0.054 | -0.082 0.000 0.696 | 0.000 0.684 0.000 |
| Mn1 | 0.219 0.000 0.042 | 0.000 -0.004 0.000 | 0.179 0.000 -0.099 | -0.003 0.000 -0.075 | 0.000 0.179 0.000 |
| Mn2 | -0.219 0.000 -0.042 | 0.000 0.004 0.000 | 0.179 0.000 -0.099 | 0.003 0.000 0.075 | 0.000 -0.179 0.000 |
| As1 | 0.191 0.000 -0.052 | 0.000 -0.167 0.000 | -0.206 0.000 0.221 | -0.006 0.000 0.002 | 0.000 0.001 0.000 |
| As2 | -0.191 0.000 0.052 | 0.000 0.167 0.000 | -0.206 0.000 0.221 | 0.006 0.000 -0.002 | 0.000 -0.001 0.000 |
| Te1 | -0.249 0.000 0.091 | 0.000 0.329 0.000 | -0.287 0.000 -0.188 | 0.003 0.000 -0.047 | 0.000 0.006 0.000 |
| Te2 | -0.330 0.000 -0.259 | 0.000 -0.385 0.000 | 0.248 0.000 -0.091 | -0.001 0.000 0.011 | 0.000 -0.009 0.000 |
| Te3 | 0.336 0.000 -0.082 | 0.000 -0.123 0.000 | 0.102 0.000 0.351 | 0.007 0.000 -0.007 | 0.000 0.009 0.000 |
| Te4 | 0.083 0.000 0.172 | 0.000 0.448 0.000 | -0.067 0.000 -0.156 | -0.001 0.000 0.008 | 0.000 -0.001 0.000 |
| Te5 | 0.330 0.000 0.259 | 0.000 0.385 0.000 | 0.248 0.000 -0.091 | 0.001 0.000 -0.011 | 0.000 0.009 0.000 |
| Te6 | 0.249 0.000 -0.091 | 0.000 -0.329 0.000 | -0.287 0.000 -0.188 | -0.003 0.000 0.047 | 0.000 -0.006 0.000 |
| Te7 | -0.336 0.000 0.082 | 0.000 0.123 0.000 | 0.102 0.000 0.351 | -0.007 0.000 0.007 | 0.000 -0.009 0.000 |
| Te8 | -0.083 0.000 -0.172 | 0.000 -0.448 0.000 | -0.067 0.000 -0.156 | 0.001 0.000 -0.008 | 0.000 0.001 0.000 |

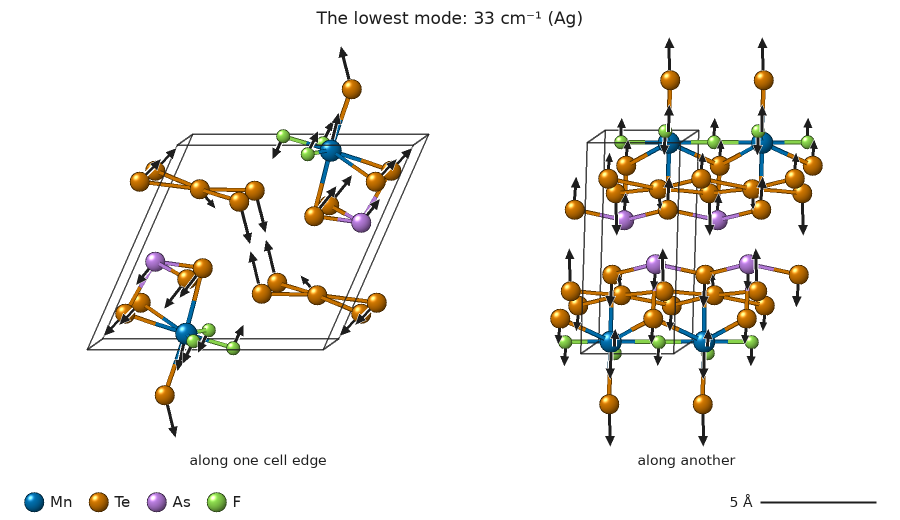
The lowest mode of polymorph S1 of MnAsTe4F, at 33 cm⁻¹ (Ag). Its kinetic energy and motion: Te 81%. The arrows give the atoms' displacements, much enlarged and seen along two edges of the cell. Those under 15% of the largest are left out.

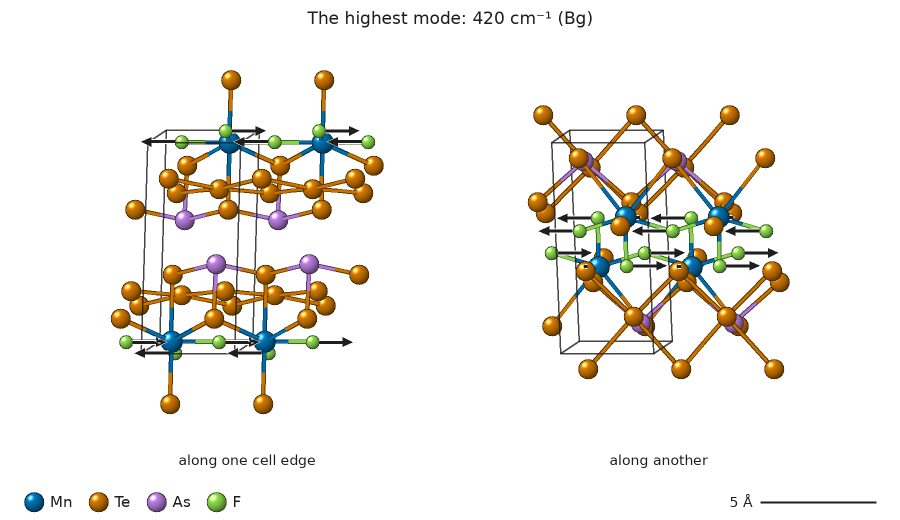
The highest mode of polymorph S1 of MnAsTe4F, at 420 cm⁻¹ (Bg). Its kinetic energy and motion: F 94%; stretches Mn–F. The arrows give the atoms' displacements, much enlarged and seen along two edges of the cell. Those under 15% of the largest are left out.

## Convergence and error bars

To test the settings, a mode was frozen in, by 0.03 Å for the atom that moves most, in both senses. The table has its normal coordinate Q in Å √amu, and the returned forces projected on it, in eV/(Å √amu). The frequency is 521.47 times the root of (F₋ − F₊)/2Q.

| Mode | k-mesh | Cutoff (eV) | Q | F₊ | F₋ | cm⁻¹ |
| --- | --- | --- | --- | --- | --- | --- |
| 33 cm⁻¹ (Ag) | 9×4×4 | 500 | 0.80749 | -0.003115 | 0.003275 | 32.80 |
| 33 cm⁻¹ (Ag) | 13×6×6 | 500 | 0.80749 | -0.003371 | 0.002955 | 32.64 |
| 33 cm⁻¹ (Ag) | 9×4×4 | 650 | 0.80749 | -0.003121 | 0.003273 | 32.81 |
| 420 cm⁻¹ (Bg) | 9×4×4 | 500 | 0.19116 | -0.124397 | 0.124397 | 420.67 |
| 420 cm⁻¹ (Bg) | 13×6×6 | 500 | 0.19116 | -0.124401 | 0.124401 | 420.68 |
| 420 cm⁻¹ (Bg) | 9×4×4 | 650 | 0.19116 | -0.124436 | 0.124436 | 420.74 |

So the mode at 33 cm⁻¹ (Ag) moves by 0.16 for the finer mesh, 0.01 for the higher cutoff, 0.02 for freezing the mode in place of single atoms and 0.02 for the noise in the force constants, which add in quadrature to ±0.2 cm⁻¹.

So the mode at 420 cm⁻¹ (Bg) moves by 0.01 for the finer mesh, 0.07 for the higher cutoff, 0.95 for freezing the mode in place of single atoms and 0.00 for the noise in the force constants, which add in quadrature to ±1.0 cm⁻¹.

The error bars are numerical, and rounded up. They leave out the functional's own error, which is usually the larger, and all effects of temperature.

## Against the learned potential

The search for structures calculated the same modes in its learned interatomic potential, which is neither PET-MAD nor PET-OMat, and returned the frequencies in the last column.

| Place | DFT (cm⁻¹) | Potential (cm⁻¹) |
| --- | --- | --- |
| 1 | 33 | 31 |
| 2 | 35 | 37 |
| 3 | 36 | 39 |
| 4 | 45 | 45 |
| 5 | 46 | 47 |
| 6 | 47 | 50 |
| 7 | 53 | 55 |
| 8 | 55 | 57 |
| 9 | 61 | 63 |
| 10 | 74 | 77 |
| 11 | 77 | 77 |
| 12 | 80 | 79 |
| 13 | 81 | 82 |
| 14 | 86 | 85 |
| 15 | 89 | 90 |
| 16 | 90 | 91 |
| 17 | 92 | 95 |
| 18 | 107 | 112 |
| 19 | 108 | 116 |
| 20 | 113 | 116 |
| 21 | 114 | 119 |
| 22 | 119 | 122 |
| 23 | 122 | 130 |
| 24 | 138 | 145 |
| 25 | 144 | 147 |
| 26 | 149 | 152 |
| 27 | 159 | 162 |
| 28 | 160 | 166 |
| 29 | 167 | 172 |
| 30 | 180 | 181 |
| 31 | 184 | 190 |
| 32 | 190 | 197 |
| 33 | 193 | 200 |
| 34 | 202 | 206 |
| 35 | 203 | 207 |
| 36 | 300 | 302 |
| 37 | 315 | 335 |
| 38 | 325 | 338 |
| 39 | 420 | 443 |

Paired in order of frequency, the learned potential's 39 optical modes differ from DFT's by 7 cm⁻¹ in root mean square, and by 23 at most. Above 100 cm⁻¹ the potential is 3.4% higher at the median. Its lowest is 31 cm⁻¹ and its highest 443. Each method is on its own relaxed cell.

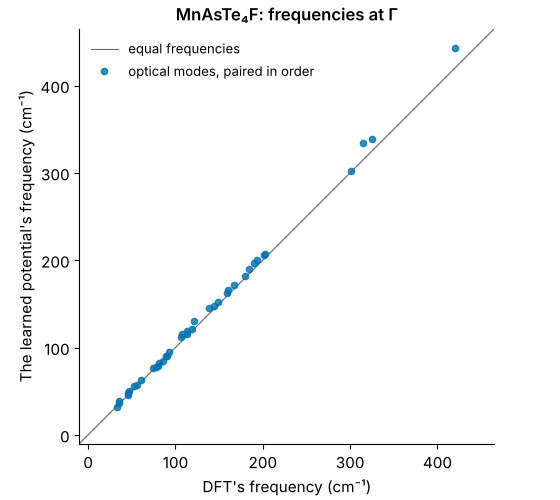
The optical frequencies at Γ of polymorph S1 of MnAsTe4F, in the learned potential against DFT, paired in order of frequency and not by symmetry. An imaginary frequency is drawn as negative.

```
Our DFT code, r²SCAN+rVV10+U with spin, the search for a lower electronic state: 14 atoms (P2_1/m at rest), 4×2×2 k-points, 500 eV, 8 s on one NVIDIA GB200 GPU
Our DFT code, r²SCAN+rVV10+U with spin, a relaxation of the cell and the atoms: 14 atoms (P2_1/m at rest), 9×4×4 k-points, 500 eV, 53 s on one NVIDIA GB200 GPU
Our DFT code, r²SCAN+rVV10+U with spin, the forces and stress at rest: 14 atoms (P2_1/m at rest), 9×4×4 k-points, 500 eV, 10 s on one NVIDIA GB200 GPU
Our DFT code, r²SCAN+rVV10+U with spin, the forces of a displaced cell: 14 atoms (P2_1/m at rest), 9×4×4 k-points, 500 eV, 10 s (median of 28 runs) on one NVIDIA GB200 GPU
Our DFT code, r²SCAN+rVV10+U with spin, the forces of a frozen mode: 14 atoms (P2_1/m at rest), 9×4×4 k-points, 500 eV, 10 s (median of 4 runs) on one NVIDIA GB200 GPU
Our DFT code, r²SCAN+rVV10+U with spin, the forces of a frozen mode: 14 atoms (P2_1/m at rest), 13×6×6 k-points, 500 eV, 25 s (median of 4 runs) on one NVIDIA GB200 GPU
Our DFT code, r²SCAN+rVV10+U with spin, the forces of a frozen mode: 14 atoms (P2_1/m at rest), 9×4×4 k-points, 650 eV, 13 s (median of 4 runs) on one NVIDIA GB200 GPU
```

## Limits

Only Γ was calculated, so these modes say nothing of distortions that enlarge the cell. They are harmonic, at 0 K.
